# Absorption with the atoms in motion: Ag4B2OF8, polymorph S38

The nominal charges in Ag4B2OF8 are Ag +1, B +3, O -2 and F -1.

## Absorption with the atoms in motion, of Ag4B2OF8 in polymorph S38

Structure: S38 (P1), 30 atoms

Displacing a supercell's atoms lets light drive transitions that the static crystal forbids, by momentum or by symmetry, and it shifts and smears the allowed ones. So the independent-particle spectrum of the main supercell of 150 atoms, from the calculation of the gap against temperature, is compared at rest and as displaced for 300 K. Each is VASP's, in r²SCAN+rVV10 at the held density, on a 3×3×2 mesh of 9 distinct wave vectors, with Gaussians of 0.1 eV. It is used up to 5.48 eV, within which the empty bands cover every transition. The density comes from one wave vector and the mesh need not have the crystal's symmetry, so directions that should be alike can differ a little.

### At rest

The least gap on the mesh is 1.4795 eV. VASP printed these diagonal components:

```
  frequency dependent IMAGINARY DIELECTRIC FUNCTION (independent particle, no local field effects) density-density
     E(ev)      X         Y         Z
    0.500000    0.000000    0.000000    0.000000
    0.600000    0.000000    0.000000    0.000000
    0.700000    0.000000    0.000000    0.000000
    0.800000    0.000000    0.000000    0.000000
    0.900000    0.000000    0.000000    0.000000
    1.000000    0.000000    0.000000    0.000000
    1.100000    0.000000    0.000000    0.000000
    1.200000    0.000000    0.000001    0.000000
    1.300000    0.000064    0.000176    0.000000
    1.400000    0.001201    0.003281    0.000009
    1.500000    0.003255    0.008710    0.000093
    1.600000    0.003038    0.005946    0.000386
    1.700000    0.008368    0.019019    0.000522
    1.800000    0.020267    0.044811    0.001234
    1.900000    0.033601    0.061948    0.004915
    2.000000    0.046545    0.083835    0.009272
    2.100000    0.088482    0.059896    0.021179
    2.200000    0.112021    0.056440    0.035493
    2.300000    0.090875    0.102863    0.041962
    2.400000    0.138131    0.154653    0.059803
    2.500000    0.225592    0.180813    0.081965
    2.600000    0.267814    0.192215    0.107087
    2.700000    0.218189    0.211761    0.092308
    2.800000    0.279127    0.210715    0.092675
    2.900000    0.404590    0.279640    0.146000
    3.000000    0.412904    0.374826    0.174497
    3.100000    0.434520    0.414379    0.201633
    3.200000    0.401938    0.459805    0.238327
    3.300000    0.362822    0.455261    0.225893
    3.400000    0.422641    0.511790    0.204937
    3.500000    0.463573    0.522346    0.188069
    3.600000    0.512674    0.544172    0.215051
    3.700000    0.455968    0.715252    0.247901
    3.800000    0.426522    0.728843    0.295369
    3.900000    0.500878    0.761649    0.327127
    4.000000    0.542374    0.810881    0.308843
    4.100000    0.507760    0.882636    0.345526
    4.200000    0.456877    0.969334    0.333332
    4.300000    0.469206    0.988391    0.340596
    4.400000    0.498474    0.874656    0.364071
    4.500000    0.496327    0.840453    0.356485
    4.600000    0.534851    0.873333    0.372285
    4.700000    0.524982    0.886027    0.378552
    4.800000    0.580108    0.905774    0.413128
    4.900000    0.609499    0.911934    0.510054
    5.000000    0.589435    0.908090    0.618409
    5.100000    0.664315    1.016678    0.629290
    5.200000    0.788215    1.071693    0.766428
    5.300000    0.859006    1.119406    0.790649
    5.400000    0.865027    1.131805    0.693289
```

### At 300 K, pattern 1, forward

The least gap on the mesh is 1.2368 eV. VASP printed these diagonal components:

```
  frequency dependent IMAGINARY DIELECTRIC FUNCTION (independent particle, no local field effects) density-density
     E(ev)      X         Y         Z
    0.500000    0.000000    0.000000    0.000000
    0.600000    0.000000    0.000000    0.000000
    0.700000    0.000000    0.000000    0.000000
    0.800000    0.000000    0.000000    0.000000
    0.900000    0.000000    0.000000    0.000000
    1.000000    0.000009    0.000024    0.000001
    1.100000    0.000420    0.001155    0.000033
    1.200000    0.003168    0.009615    0.000528
    1.300000    0.008978    0.020377    0.002879
    1.400000    0.017188    0.032965    0.005220
    1.500000    0.022368    0.055411    0.008021
    1.600000    0.040600    0.065744    0.013012
    1.700000    0.064174    0.081238    0.014408
    1.800000    0.068144    0.084769    0.018893
    1.900000    0.076913    0.091242    0.027547
    2.000000    0.099449    0.129810    0.039903
    2.100000    0.132507    0.153919    0.057004
    2.200000    0.172693    0.183530    0.080636
    2.300000    0.192347    0.216042    0.094866
    2.400000    0.205289    0.237049    0.103597
    2.500000    0.260205    0.276467    0.130933
    2.600000    0.325962    0.335054    0.163350
    2.700000    0.323206    0.370160    0.167236
    2.800000    0.327371    0.405961    0.180674
    2.900000    0.371712    0.426342    0.206215
    3.000000    0.412717    0.425848    0.225858
    3.100000    0.437367    0.460184    0.237475
    3.200000    0.448160    0.517332    0.256037
    3.300000    0.437974    0.532149    0.268244
    3.400000    0.440168    0.525736    0.277322
    3.500000    0.462088    0.538511    0.295957
    3.600000    0.501191    0.582364    0.307354
    3.700000    0.513144    0.646107    0.319437
    3.800000    0.527301    0.687675    0.339404
    3.900000    0.525448    0.709525    0.350817
    4.000000    0.526205    0.724575    0.363478
    4.100000    0.545457    0.768040    0.378232
    4.200000    0.552566    0.795521    0.379689
    4.300000    0.561121    0.816396    0.397004
    4.400000    0.579605    0.875046    0.423953
    4.500000    0.588747    0.904221    0.462767
    4.600000    0.600629    0.921053    0.505249
    4.700000    0.622768    0.963439    0.548928
    4.800000    0.664273    0.985624    0.588208
    4.900000    0.707670    0.991997    0.608455
    5.000000    0.751003    0.963570    0.619470
    5.100000    0.805898    0.976250    0.641576
    5.200000    0.838582    1.020792    0.692718
    5.300000    0.900923    1.038710    0.754913
    5.400000    0.943727    1.017462    0.795330
```

### At 300 K, pattern 1, reversed

The least gap on the mesh is 1.2140 eV. VASP printed these diagonal components:

```
  frequency dependent IMAGINARY DIELECTRIC FUNCTION (independent particle, no local field effects) density-density
     E(ev)      X         Y         Z
    0.500000    0.000000    0.000000    0.000000
    0.600000    0.000000    0.000000    0.000000
    0.700000    0.000000    0.000000    0.000000
    0.800000    0.000000    0.000000    0.000000
    0.900000    0.000000    0.000000    0.000000
    1.000000    0.000014    0.000045    0.000000
    1.100000    0.000463    0.001402    0.000015
    1.200000    0.002628    0.006567    0.000255
    1.300000    0.005273    0.009079    0.001087
    1.400000    0.006738    0.016101    0.002193
    1.500000    0.019389    0.027186    0.006454
    1.600000    0.040620    0.047599    0.013976
    1.700000    0.051503    0.076656    0.019717
    1.800000    0.058640    0.091188    0.024034
    1.900000    0.085589    0.103265    0.031783
    2.000000    0.120782    0.111126    0.040824
    2.100000    0.141792    0.131637    0.051607
    2.200000    0.173590    0.172801    0.063807
    2.300000    0.213633    0.209496    0.070538
    2.400000    0.278938    0.262982    0.082669
    2.500000    0.333629    0.311150    0.108208
    2.600000    0.337763    0.339636    0.128120
    2.700000    0.342899    0.375148    0.146158
    2.800000    0.372269    0.388517    0.167319
    2.900000    0.407645    0.435575    0.191373
    3.000000    0.418362    0.463045    0.207879
    3.100000    0.430424    0.492764    0.219885
    3.200000    0.459658    0.544438    0.247318
    3.300000    0.458396    0.556723    0.276414
    3.400000    0.450060    0.553502    0.305854
    3.500000    0.448094    0.564173    0.320659
    3.600000    0.448100    0.599938    0.340428
    3.700000    0.472325    0.669923    0.353253
    3.800000    0.487963    0.751821    0.367874
    3.900000    0.507912    0.793718    0.385370
    4.000000    0.518322    0.831545    0.386035
    4.100000    0.511203    0.872666    0.389270
    4.200000    0.508781    0.845994    0.392236
    4.300000    0.538730    0.832154    0.416418
    4.400000    0.562653    0.871788    0.435987
    4.500000    0.583266    0.887124    0.467741
    4.600000    0.603380    0.874345    0.473699
    4.700000    0.639344    0.889186    0.491785
    4.800000    0.712073    0.920269    0.548376
    4.900000    0.768237    0.948704    0.602075
    5.000000    0.780699    1.003018    0.659475
    5.100000    0.832055    1.063723    0.720328
    5.200000    0.862663    1.043046    0.717632
    5.300000    0.874582    1.040962    0.730215
    5.400000    0.919828    1.071519    0.776778
```

### At 300 K, pattern 2, forward

The least gap on the mesh is 1.1586 eV. VASP printed these diagonal components:

```
  frequency dependent IMAGINARY DIELECTRIC FUNCTION (independent particle, no local field effects) density-density
     E(ev)      X         Y         Z
    0.500000    0.000000    0.000000    0.000000
    0.600000    0.000000    0.000000    0.000000
    0.700000    0.000000    0.000000    0.000000
    0.800000    0.000000    0.000000    0.000000
    0.900000    0.000000    0.000003    0.000000
    1.000000    0.000027    0.000179    0.000028
    1.100000    0.000314    0.001688    0.000318
    1.200000    0.001622    0.004310    0.001442
    1.300000    0.005497    0.015106    0.004137
    1.400000    0.008843    0.025722    0.006926
    1.500000    0.012982    0.037369    0.011260
    1.600000    0.028021    0.060173    0.014653
    1.700000    0.048793    0.079840    0.018206
    1.800000    0.075522    0.100073    0.027793
    1.900000    0.118517    0.120280    0.041346
    2.000000    0.147030    0.148615    0.053348
    2.100000    0.166623    0.177386    0.069439
    2.200000    0.200256    0.200176    0.088269
    2.300000    0.230413    0.212192    0.106234
    2.400000    0.258729    0.241521    0.113193
    2.500000    0.313293    0.287658    0.124717
    2.600000    0.349457    0.306450    0.152868
    2.700000    0.365854    0.325476    0.174887
    2.800000    0.410358    0.364030    0.189401
    2.900000    0.439435    0.416289    0.210603
    3.000000    0.443689    0.434473    0.215006
    3.100000    0.437959    0.484513    0.231183
    3.200000    0.431990    0.551983    0.256705
    3.300000    0.452873    0.572194    0.275417
    3.400000    0.485281    0.587207    0.289628
    3.500000    0.508859    0.620592    0.306327
    3.600000    0.504720    0.672266    0.319108
    3.700000    0.518285    0.736790    0.331651
    3.800000    0.518724    0.810355    0.331286
    3.900000    0.511124    0.917368    0.325005
    4.000000    0.513956    0.934313    0.329465
    4.100000    0.533453    0.943488    0.355508
    4.200000    0.561237    0.928913    0.371017
    4.300000    0.575788    0.883210    0.387621
    4.400000    0.574697    0.892960    0.421402
    4.500000    0.582523    0.915914    0.466474
    4.600000    0.605058    0.933392    0.495030
    4.700000    0.640093    0.940190    0.531866
    4.800000    0.696883    0.953523    0.562547
    4.900000    0.775038    0.959836    0.598998
    5.000000    0.841948    1.007336    0.652282
    5.100000    0.867398    0.999853    0.704076
    5.200000    0.863161    0.989207    0.757382
    5.300000    0.877656    1.020235    0.790960
    5.400000    0.967964    1.065779    0.797734
```

### At 300 K, pattern 2, reversed

The least gap on the mesh is 0.9441 eV. VASP printed these diagonal components:

```
  frequency dependent IMAGINARY DIELECTRIC FUNCTION (independent particle, no local field effects) density-density
     E(ev)      X         Y         Z
    0.500000    0.000000    0.000000    0.000000
    0.600000    0.000000    0.000000    0.000000
    0.700000    0.000001    0.000005    0.000006
    0.800000    0.000074    0.000257    0.000276
    0.900000    0.000903    0.002229    0.002060
    1.000000    0.005533    0.007690    0.004147
    1.100000    0.012297    0.016449    0.005851
    1.200000    0.012437    0.014935    0.006538
    1.300000    0.016122    0.015530    0.010499
    1.400000    0.017128    0.028693    0.009334
    1.500000    0.019487    0.044675    0.013207
    1.600000    0.028497    0.065927    0.027144
    1.700000    0.046833    0.083989    0.031295
    1.800000    0.064177    0.089234    0.035164
    1.900000    0.075647    0.092218    0.043558
    2.000000    0.086122    0.105591    0.057580
    2.100000    0.122902    0.151090    0.081199
    2.200000    0.158493    0.189233    0.101160
    2.300000    0.204121    0.229686    0.107093
    2.400000    0.231430    0.245046    0.111339
    2.500000    0.244308    0.272548    0.130818
    2.600000    0.279566    0.321300    0.144644
    2.700000    0.318923    0.358640    0.153644
    2.800000    0.349969    0.409295    0.180341
    2.900000    0.409036    0.450850    0.187136
    3.000000    0.436587    0.471674    0.214280
    3.100000    0.427212    0.470059    0.240297
    3.200000    0.414266    0.487835    0.253104
    3.300000    0.421343    0.516240    0.261030
    3.400000    0.452360    0.555248    0.279885
    3.500000    0.468349    0.576481    0.286006
    3.600000    0.465521    0.570435    0.283716
    3.700000    0.466526    0.623014    0.302600
    3.800000    0.499163    0.656526    0.320634
    3.900000    0.538527    0.661343    0.335198
    4.000000    0.540797    0.695289    0.350714
    4.100000    0.533488    0.739251    0.370074
    4.200000    0.530997    0.786470    0.382914
    4.300000    0.537608    0.831509    0.389659
    4.400000    0.559442    0.867510    0.409308
    4.500000    0.567904    0.933212    0.444261
    4.600000    0.576185    0.970602    0.469392
    4.700000    0.632705    0.987852    0.502108
    4.800000    0.703435    0.980140    0.558913
    4.900000    0.754449    0.990498    0.612635
    5.000000    0.762022    0.984221    0.625271
    5.100000    0.836696    1.013546    0.622134
    5.200000    0.883914    1.038508    0.661861
    5.300000    0.881548    1.023717    0.718349
    5.400000    0.921509    1.000855    0.768227
```

### The onset and the weight

VASP's data file has the same curves more finely. Averaged over the three directions, over steps of 0.02 eV, and over each pair of arrangements, they are:

```
E (eV), at rest, pattern 1, pattern 2
0.80 0.0000 0.0000 0.0001
0.82 0.0000 0.0000 0.0002
0.84 0.0000 0.0000 0.0003
0.86 0.0000 0.0000 0.0004
0.88 0.0000 0.0000 0.0006
0.90 0.0000 0.0000 0.0009
0.92 0.0000 0.0000 0.0012
0.94 0.0000 0.0000 0.0015
0.96 0.0000 0.0000 0.0019
0.98 0.0000 0.0000 0.0024
1.00 0.0000 0.0000 0.0029
1.02 0.0000 0.0000 0.0036
1.04 0.0000 0.0001 0.0043
1.06 0.0000 0.0002 0.0050
1.08 0.0000 0.0003 0.0056
1.10 0.0000 0.0006 0.0061
1.12 0.0000 0.0010 0.0065
1.14 0.0000 0.0015 0.0067
1.16 0.0000 0.0022 0.0068
1.18 0.0000 0.0029 0.0068
1.20 0.0000 0.0038 0.0069
1.22 0.0000 0.0047 0.0072
1.24 0.0000 0.0055 0.0079
1.26 0.0000 0.0064 0.0088
1.28 0.0000 0.0072 0.0099
1.30 0.0001 0.0080 0.0111
1.32 0.0002 0.0088 0.0123
1.34 0.0003 0.0097 0.0134
1.36 0.0006 0.0108 0.0143
1.38 0.0010 0.0120 0.0152
1.40 0.0015 0.0134 0.0161
1.42 0.0021 0.0150 0.0172
1.44 0.0028 0.0168 0.0184
1.46 0.0034 0.0188 0.0197
1.48 0.0038 0.0209 0.0213
1.50 0.0040 0.0232 0.0232
1.52 0.0040 0.0255 0.0254
1.54 0.0038 0.0281 0.0280
1.56 0.0035 0.0308 0.0309
1.58 0.0032 0.0338 0.0341
1.60 0.0031 0.0369 0.0374
1.62 0.0034 0.0402 0.0407
1.64 0.0041 0.0435 0.0437
1.66 0.0053 0.0465 0.0465
1.68 0.0070 0.0491 0.0490
1.70 0.0093 0.0513 0.0515
1.72 0.0121 0.0529 0.0540
1.74 0.0149 0.0541 0.0566
1.76 0.0177 0.0552 0.0593
1.78 0.0201 0.0563 0.0622
1.80 0.0221 0.0576 0.0653
1.82 0.0238 0.0593 0.0685
1.84 0.0255 0.0613 0.0718
1.86 0.0276 0.0637 0.0751
1.88 0.0303 0.0664 0.0785
1.90 0.0335 0.0694 0.0819
1.92 0.0369 0.0729 0.0853
1.94 0.0402 0.0768 0.0886
1.96 0.0429 0.0811 0.0921
1.98 0.0449 0.0857 0.0957
2.00 0.0465 0.0903 0.0997
2.02 0.0480 0.0948 0.1044
2.04 0.0497 0.0991 0.1097
2.06 0.0517 0.1032 0.1156
2.08 0.0541 0.1072 0.1218
2.10 0.0565 0.1114 0.1281
2.12 0.0589 0.1162 0.1342
2.14 0.0613 0.1217 0.1400
2.16 0.0635 0.1278 0.1456
2.18 0.0658 0.1344 0.1509
2.20 0.0680 0.1412 0.1563
2.22 0.0700 0.1476 0.1616
2.24 0.0717 0.1533 0.1669
2.26 0.0734 0.1582 0.1721
2.28 0.0755 0.1623 0.1771
2.30 0.0787 0.1662 0.1816
2.32 0.0834 0.1702 0.1857
2.34 0.0899 0.1749 0.1894
2.36 0.0981 0.1807 0.1929
2.38 0.1075 0.1875 0.1964
2.40 0.1175 0.1951 0.2002
2.42 0.1276 0.2033 0.2046
2.44 0.1373 0.2118 0.2098
2.46 0.1464 0.2202 0.2157
2.48 0.1549 0.2286 0.2221
2.50 0.1628 0.2367 0.2289
2.52 0.1699 0.2447 0.2357
2.54 0.1763 0.2523 0.2422
2.56 0.1818 0.2595 0.2483
2.58 0.1862 0.2660 0.2539
2.60 0.1889 0.2716 0.2590
2.62 0.1895 0.2762 0.2639
2.64 0.1878 0.2799 0.2685
2.66 0.1839 0.2828 0.2731
2.68 0.1789 0.2852 0.2779
2.70 0.1742 0.2875 0.2829
2.72 0.1713 0.2900 0.2885
2.74 0.1715 0.2931 0.2947
2.76 0.1755 0.2970 0.3017
2.78 0.1832 0.3016 0.3093
2.80 0.1943 0.3071 0.3172
2.82 0.2081 0.3132 0.3253
2.84 0.2239 0.3197 0.3331
2.86 0.2412 0.3265 0.3403
2.88 0.2591 0.3333 0.3467
2.90 0.2766 0.3398 0.3522
2.92 0.2923 0.3456 0.3568
2.94 0.3049 0.3504 0.3606
2.96 0.3135 0.3541 0.3638
2.98 0.3183 0.3568 0.3667
3.00 0.3207 0.3590 0.3693
3.02 0.3226 0.3611 0.3718
3.04 0.3260 0.3640 0.3742
3.06 0.3320 0.3681 0.3766
3.08 0.3404 0.3733 0.3792
3.10 0.3501 0.3797 0.3819
3.12 0.3593 0.3868 0.3849
3.14 0.3662 0.3940 0.3883
3.16 0.3697 0.4009 0.3919
3.18 0.3697 0.4070 0.3956
3.20 0.3665 0.4121 0.3993
3.22 0.3614 0.4160 0.4028
3.24 0.3556 0.4187 0.4062
3.26 0.3507 0.4204 0.4094
3.28 0.3478 0.4212 0.4128
3.30 0.3482 0.4216 0.4165
3.32 0.3519 0.4219 0.4207
3.34 0.3584 0.4223 0.4254
3.36 0.3663 0.4230 0.4305
3.38 0.3738 0.4240 0.4360
3.40 0.3796 0.4255 0.4416
3.42 0.3832 0.4273 0.4470
3.44 0.3849 0.4295 0.4518
3.46 0.3860 0.4321 0.4559
3.48 0.3879 0.4350 0.4589
3.50 0.3915 0.4383 0.4611
3.52 0.3967 0.4421 0.4625
3.54 0.4030 0.4465 0.4635
3.56 0.4098 0.4515 0.4647
3.58 0.4167 0.4571 0.4666
3.60 0.4241 0.4632 0.4694
3.62 0.4326 0.4697 0.4733
3.64 0.4426 0.4764 0.4783
3.66 0.4535 0.4830 0.4841
3.68 0.4642 0.4894 0.4903
3.70 0.4728 0.4957 0.4965
3.72 0.4784 0.5018 0.5023
3.74 0.4807 0.5080 0.5078
3.76 0.4810 0.5143 0.5129
3.78 0.4813 0.5207 0.5178
3.80 0.4838 0.5270 0.5228
3.82 0.4897 0.5327 0.5279
3.84 0.4988 0.5375 0.5332
3.86 0.5097 0.5412 0.5385
3.88 0.5206 0.5437 0.5436
3.90 0.5297 0.5454 0.5480
3.92 0.5363 0.5469 0.5517
3.94 0.5409 0.5487 0.5546
3.96 0.5446 0.5511 0.5569
3.98 0.5488 0.5544 0.5588
4.00 0.5541 0.5584 0.5608
4.02 0.5603 0.5629 0.5633
4.04 0.5666 0.5674 0.5666
4.06 0.5722 0.5716 0.5705
4.08 0.5762 0.5750 0.5748
4.10 0.5786 0.5774 0.5792
4.12 0.5796 0.5788 0.5832
4.14 0.5802 0.5792 0.5867
4.16 0.5812 0.5792 0.5896
4.18 0.5832 0.5790 0.5918
4.20 0.5866 0.5792 0.5936
4.22 0.5910 0.5801 0.5950
4.24 0.5956 0.5819 0.5963
4.26 0.5991 0.5849 0.5976
4.28 0.6005 0.5888 0.5991
4.30 0.5992 0.5937 0.6009
4.32 0.5958 0.5993 0.6033
4.34 0.5911 0.6054 0.6064
4.36 0.5864 0.6118 0.6103
4.38 0.5824 0.6183 0.6152
4.40 0.5791 0.6248 0.6209
4.42 0.5760 0.6310 0.6272
4.44 0.5726 0.6366 0.6338
4.46 0.5689 0.6415 0.6402
4.48 0.5659 0.6456 0.6462
4.50 0.5646 0.6489 0.6517
4.52 0.5662 0.6517 0.6566
4.54 0.5709 0.6541 0.6611
4.56 0.5780 0.6566 0.6655
4.58 0.5861 0.6596 0.6700
4.60 0.5933 0.6631 0.6750
4.62 0.5982 0.6674 0.6804
4.64 0.6001 0.6725 0.6864
4.66 0.5995 0.6784 0.6926
4.68 0.5978 0.6851 0.6991
4.70 0.5967 0.6926 0.7058
4.72 0.5980 0.7007 0.7127
4.74 0.6028 0.7093 0.7198
4.76 0.6109 0.7182 0.7272
4.78 0.6214 0.7273 0.7348
4.80 0.6330 0.7365 0.7426
4.82 0.6443 0.7452 0.7504
4.84 0.6546 0.7533 0.7583
4.86 0.6634 0.7604 0.7662
4.88 0.6708 0.7663 0.7741
4.90 0.6771 0.7711 0.7819
4.92 0.6825 0.7753 0.7892
4.94 0.6874 0.7793 0.7959
4.96 0.6923 0.7839 0.8019
4.98 0.6980 0.7895 0.8072
5.00 0.7054 0.7963 0.8122
5.02 0.7150 0.8043 0.8172
5.04 0.7267 0.8133 0.8224
5.06 0.7401 0.8226 0.8282
5.08 0.7547 0.8317 0.8343
5.10 0.7702 0.8399 0.8406
5.12 0.7872 0.8467 0.8468
5.14 0.8063 0.8520 0.8525
5.16 0.8280 0.8559 0.8576
5.18 0.8516 0.8593 0.8620
5.20 0.8753 0.8626 0.8656
5.22 0.8964 0.8666 0.8689
5.24 0.9125 0.8715 0.8722
5.26 0.9220 0.8773 0.8758
5.28 0.9251 0.8836 0.8801
5.30 0.9228 0.8900 0.8855
5.32 0.9174 0.8964 0.8917
5.34 0.9107 0.9027 0.8987
5.36 0.9045 0.9088 0.9061
5.38 0.8996 0.9148 0.9134
5.40 0.8969 0.9208 0.9203
5.42 0.8967 0.9267 0.9264
5.44 0.8995 0.9328 0.9317
```

Each is summed from zero, a row standing for 0.01 eV on either side, and the table gives the photon energy by which the area reaches each value. Areas are used since the mesh leaves spikes in the curve itself.

| Area under ε₂ from zero (eV) | Reached at rest by (eV) | At 300 K, pattern 1 (eV) | At 300 K, pattern 2 (eV) | Shift (meV) |
| --- | --- | --- | --- | --- |
| 0.01 | 2.008 | 1.679 | 1.638 | −350 ± 21 |
| 0.03 | 2.321 | 1.992 | 1.945 | −353 ± 23 |
| 0.1 | 2.768 | 2.464 | 2.416 | −328 ± 24 |
| 0.3 | 3.397 | 3.111 | 3.082 | −300 ± 15 |
| 1 | 4.724 | 4.479 | 4.454 | −258 ± 13 |

The area in each window, in eV, shows how the motion changes the absorption there.

| Window (eV) | At rest | At 300 K |
| --- | --- | --- |
| 0.5 to 1.0 | 0.0000 | 0.0001 ± 0.0001 |
| 1.0 to 1.5 | 0.0004 | 0.0045 ± 0.0008 |
| 1.5 to 2.0 | 0.0093 | 0.0284 ± 0.0013 |
| 2.0 to 2.5 | 0.0423 | 0.0803 ± 0.0027 |
| 2.5 to 3.0 | 0.1079 | 0.1509 ± 0.0003 |
| 3.0 to 3.5 | 0.1799 | 0.2046 ± 0.0009 |
| 3.5 to 4.0 | 0.2383 | 0.2538 ± 0.0009 |
| 4.0 to 4.5 | 0.2906 | 0.2990 ± 0.0010 |
| 4.5 to 5.0 | 0.3132 | 0.3611 ± 0.0027 |

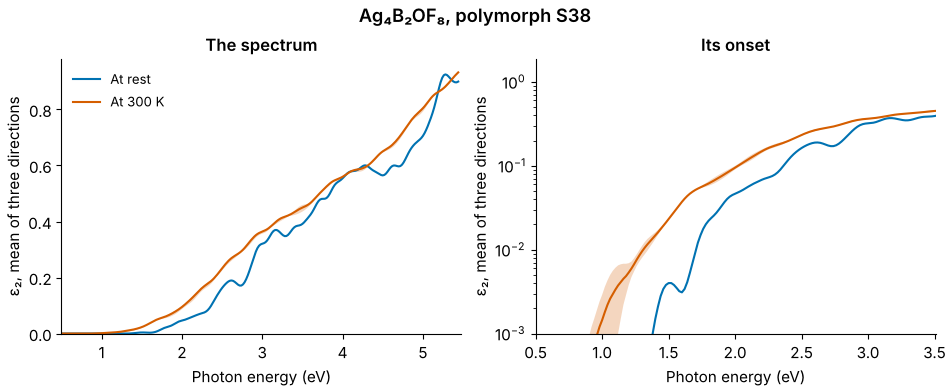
The imaginary part of the permittivity in a supercell of 150 atoms, at rest and displaced as at 300 K, on a linear and a logarithmic scale. The shading spans the two pairs of arrangements. Both curves have the same Gaussian smearing of 0.1 eV.

### Limits

The mesh's least gap at rest is 1.48 eV, against 1.38 eV at the wave vectors where the gap's shift is followed. A mesh this coarse can leave false peaks in either curve, and no finer one was tried.

The smallest areas can follow the smearing's tail and each arrangement's outermost levels, whose least gaps on the mesh are 1.24, 1.21, 1.16 and 0.94 eV. Those depend on the supercell's size, so these shifts aren't the gap's.

Electrons and holes don't interact, the gap is that of r²SCAN+rVV10, and spin–orbit coupling, thermal expansion and polar waves longer than the supercell are left out.

The bars are half the difference between two pairs of arrangements, and at least one in the last digit. They cover sampling alone, and two pairs can agree by chance.

The displacements are those of PET-MAD's harmonic phonons, and DFT's restoring work on them is 1.25 times the harmonic one.

### Wall time and hardware

VASP, r²SCAN+rVV10, self-consistent density and optical spectrum of a supercell of 150 atoms: a median of 152 min of wall time each (79 to 180 over 5 runs, to the nearest minute), on 60 virtual x86-64 CPUs of shared hosts, with one rank on each or on every other one
